# The search for the structures of AgB3PbF12

The nominal charges in AgB3PbF12 are Ag +1, B +3, Pb +2 and F -1. A search relaxed 26837 starts, in cells of up to 51 atoms, and found 1980 distinct states, numbered from the lowest. These energies come from a learned interatomic potential, not from DFT, and are for static structures at zero pressure. They are in meV per atom above the lowest state. A structure is given by its space group, its conventional cell in Å and degrees, and one atom of each site, with its Wyckoff position and fractional coordinates. Wave vectors and meshes refer to the primitive cell that was calculated, which isn't always the one printed. An atom's neighbours are those within 1.2 times the distance of its nearest, with each distance scaled by the two atoms' covalent radii, and any within the sum of those radii.

## The course of the search

Of the states, 9 lie within 5 meV/atom of the lowest, 128 within 10, 544 within 25, 1337 within 50 and 1966 within 100. After the first search, 3 more lineages each began from starts of their own, and then all were merged. Before the merger the first search ended at 0.0 meV/atom, and the others at 0.0, 0.0 and 0.0. Of the single starts from known types or random cells, 2 relaxed straight to the lowest state, or were merged with one that did; a search can also get there by changing other states. Within 50 meV/atom of it, starts reached 1332 states, 978 of them only once and 111 twice. By the Chao1 estimate about 4266 more in that range were missed.

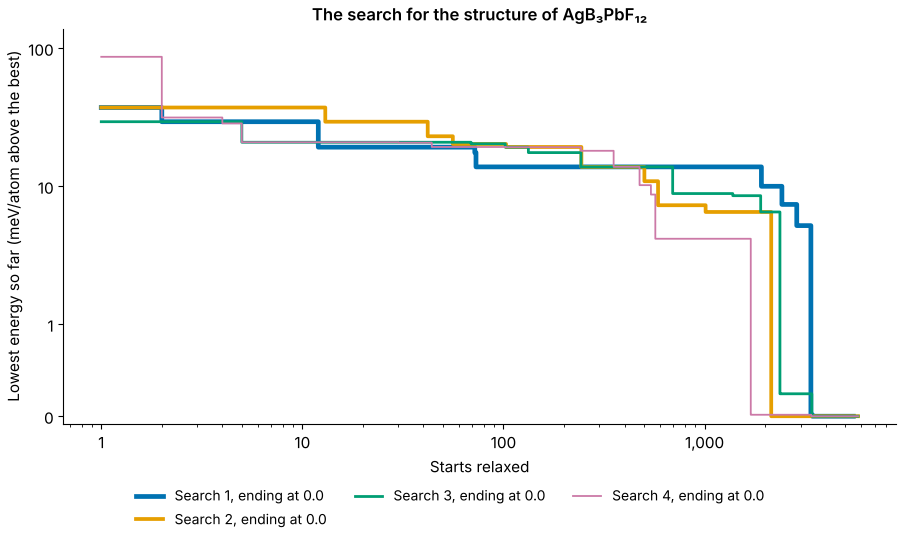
The lowest energy against the number of starts in 4 independent searches, which ended at 0.0, 0.0, 0.0 and 0.0 meV/atom above the lowest state. They were then merged, and 3,960 more starts, not shown, found nothing lower. The energy axis is linear up to 1 meV/atom and logarithmic above.

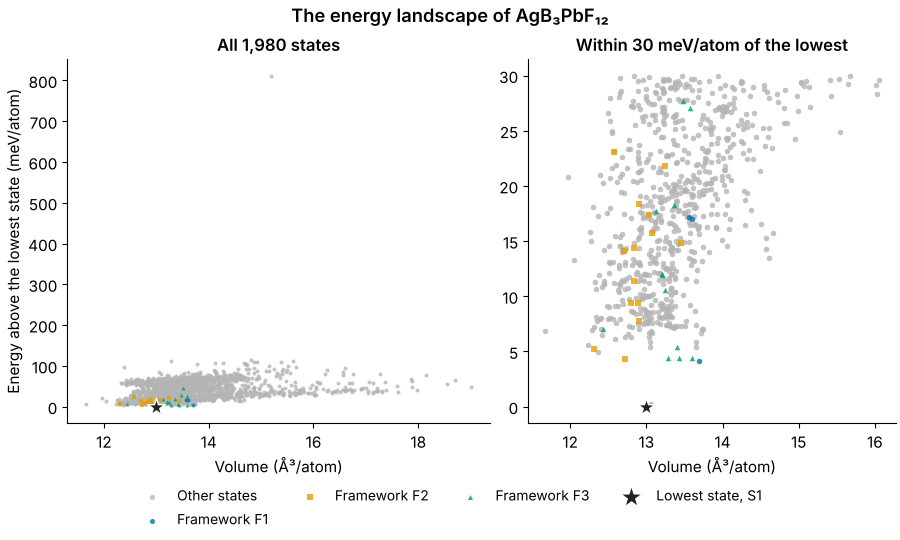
The energy and volume of the 1,980 states that the search relaxed fully, of which 716 lie within 30 meV/atom of the lowest. The lowest, S1, has space group P21 and 12.99 Å³/atom. Only the lower starts were followed to the end, so high states are under-counted. A framework's colour marks any state that loosely matches its geometry, in a cell of any size.

## The low-lying structures

S1, with 34 atoms in the cell that was calculated:
P21; a 9.010, b 6.190, c 9.108, α 90.0, β 119.6, γ 90.0
Ag 2a 0.963 0.984 0.001
B 2a 0.708 0.728 0.100
B 2a 0.104 0.239 0.393
B 2a 0.611 0.232 0.710
Pb 2a 0.335 0.733 0.668
F 2a 0.790 0.256 0.797
F 2a 0.980 0.751 0.785
F 2a 0.465 0.231 0.015
F 2a 0.799 0.691 0.013
F 2a 0.573 0.035 0.758
F 2a 0.202 0.052 0.445
F 2a 0.794 0.921 0.542
F 2a 0.460 0.902 0.247
F 2a 0.254 0.062 0.784
F 2a 0.759 0.926 0.182
F 2a 0.449 0.733 0.463
F 2a 0.018 0.735 0.554
Ag has 6 F at 2.38–2.55 Å; B has 4 F at 1.39–1.41 Å; Pb has 9 F at 2.52–2.71 Å.
Volume 12.99 Å³/atom. Energy 0.0 meV/atom.
By those neighbours, the Ag polyhedra share faces with one another and form chains; no two B share an anion; no two Pb share an anion. All the bonds between cations and anions together form a three-dimensional network.

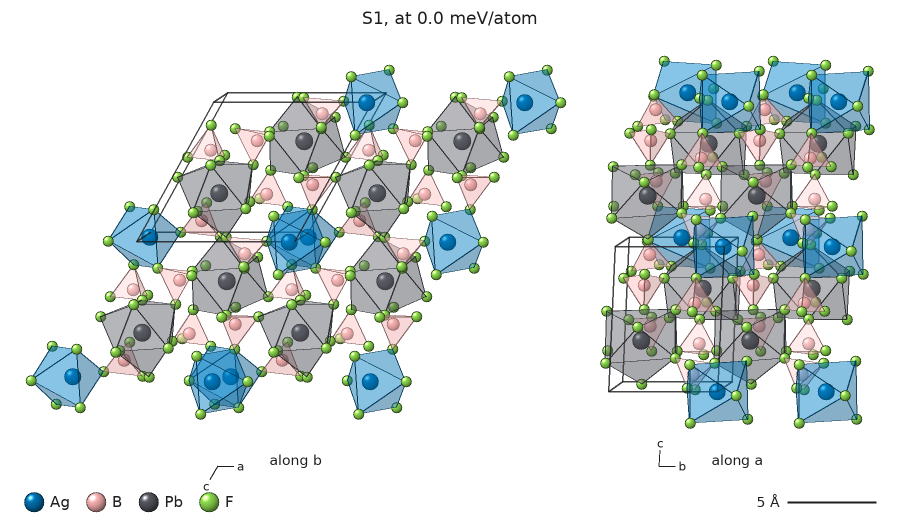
S1, at 0.0 meV/atom, seen along b (left) and along a (right), with its conventional cell outlined. Polyhedra are drawn round Ag, B and Pb.

S2, with 34 atoms in the cell that was calculated:
P21; a 9.038, b 6.190, c 9.072, α 90.0, β 119.5, γ 90.0
Ag 2a 0.473 0.773 0.513
B 2a 0.792 0.528 0.401
B 2a 0.109 0.527 0.210
B 2a 0.603 0.518 0.894
Pb 2a 0.165 0.523 0.832
F 2a 0.290 0.842 0.036
F 2a 0.259 0.829 0.682
F 2a 0.956 0.852 0.746
F 2a 0.965 0.526 0.515
F 2a 0.053 0.524 0.037
F 2a 0.483 0.522 0.947
F 2a 0.298 0.063 0.510
F 2a 0.711 0.014 0.701
F 2a 0.481 0.996 0.284
F 2a 0.305 0.209 0.062
F 2a 0.247 0.193 0.716
F 2a 0.936 0.220 0.745
Ag has 6 F at 2.39–2.54 Å; B has 4 F at 1.39–1.42 Å; Pb has 9 F at 2.52–2.70 Å.
Volume 13.00 Å³/atom. Energy 0.0 meV/atom.
By those neighbours, the Ag polyhedra share faces with one another and form chains; no two B share an anion; no two Pb share an anion. All the bonds between cations and anions together form a three-dimensional network.

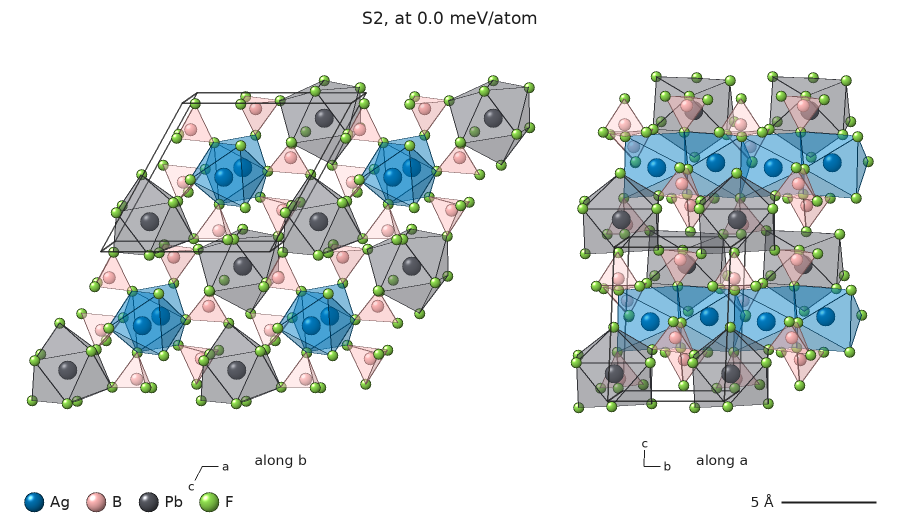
S2, at 0.0 meV/atom, seen along b (left) and along a (right), with its conventional cell outlined. Polyhedra are drawn round Ag, B and Pb.

S3, with 34 atoms in the cell that was calculated:
P63/m; a 9.086, b 9.086, c 6.209, α 90.0, β 90.0, γ 120.0
Ag 2b 0.000 0.000 0.500
B 6h 0.101 0.708 0.250
Pb 2d 0.667 0.333 0.250
F 12i 0.201 0.753 0.066
F 6h 0.466 0.451 0.250
F 6h 0.213 0.011 0.750
Ag has 6 F at 2.45 Å; B has 4 F at 1.39–1.42 Å; Pb has 9 F at 2.53–2.61 Å.
Volume 13.06 Å³/atom. Energy +0.2 meV/atom.
By those neighbours, the Ag polyhedra share faces with one another and form chains; no two B share an anion; no two Pb share an anion. All the bonds between cations and anions together form a three-dimensional network.

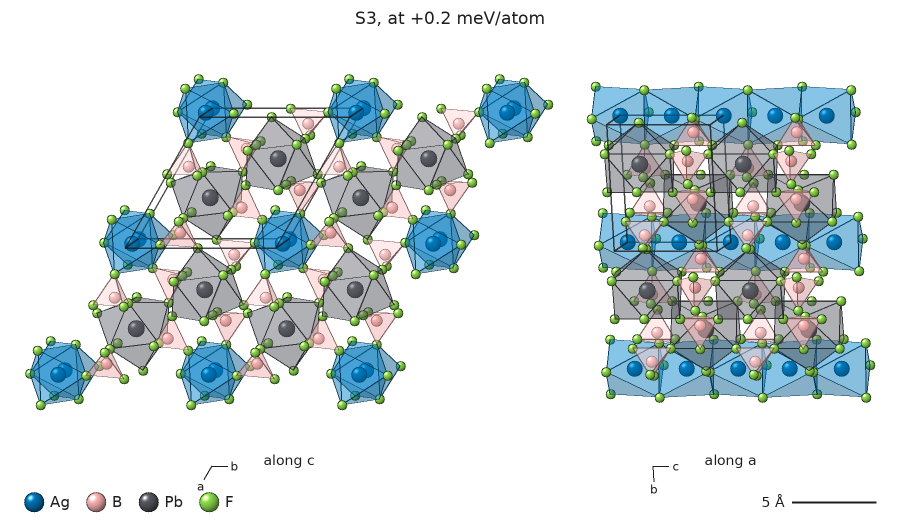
S3, at +0.2 meV/atom, seen along c (left) and along a (right), with its conventional cell outlined. Polyhedra are drawn round Ag, B and Pb.

S4, with 34 atoms in the cell that was calculated:
P1; a 4.942, b 9.173, c 10.273, α 90.5, β 91.0, γ 90.3
Ag 0.333 0.886 0.796
Ag 0.718 0.114 0.204
B 0.821 0.311 0.488
B 0.233 0.689 0.512
B 0.234 0.335 0.127
B 0.810 0.159 0.846
B 0.817 0.665 0.873
B 0.241 0.841 0.154
Pb 0.309 0.384 0.753
Pb 0.743 0.616 0.247
F 0.808 0.314 0.846
F 0.638 0.593 0.786
F 0.632 0.374 0.571
F 0.423 0.626 0.430
F 0.979 0.399 0.131
F 0.243 0.686 0.154
F 0.161 0.586 0.606
F 0.052 0.275 0.560
F 0.066 0.117 0.805
F 0.414 0.407 0.213
F 0.073 0.601 0.869
F 0.441 0.887 0.243
F 0.340 0.812 0.573
F 0.217 0.190 0.164
F 0.758 0.106 0.968
F 0.294 0.893 0.032
F 0.835 0.810 0.836
F 0.713 0.189 0.427
F 0.003 0.725 0.439
F 0.335 0.344 0.001
F 0.609 0.113 0.757
F 0.985 0.883 0.195
F 0.716 0.656 0.999
F 0.892 0.414 0.394
Ag has 6 F at 2.39–2.61 Å; B has 4 F at 1.37–1.42 Å; Pb has 10 F at 2.48–2.91 Å.
Volume 13.70 Å³/atom. Energy +4.2 meV/atom.
By those neighbours, the Ag polyhedra share corners with one another and form chains; no two B share an anion; the Pb polyhedra share corners with one another and form chains. All the bonds between cations and anions together form a three-dimensional network.

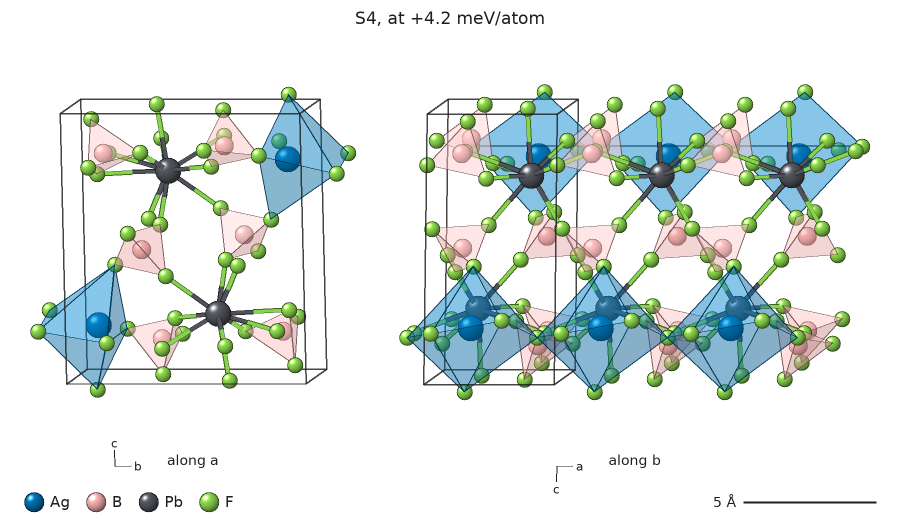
S4, at +4.2 meV/atom, seen along a (left) and along b (right), with its conventional cell outlined. Polyhedra are drawn round Ag and B.

S5, with 34 atoms in the cell that was calculated:
P-1; a 6.367, b 7.431, c 9.770, α 107.4, β 100.3, γ 90.9
Ag 2i 0.258 0.662 0.078
B 2i 0.234 0.147 0.965
B 2i 0.320 0.554 0.730
B 2i 0.266 0.776 0.423
Pb 2i 0.158 0.228 0.331
F 2i 0.553 0.818 0.031
F 2i 0.610 0.580 0.204
F 2i 0.800 0.408 0.669
F 2i 0.134 0.320 0.004
F 2i 0.825 0.337 0.191
F 2i 0.866 0.165 0.476
F 2i 0.491 0.672 0.729
F 2i 0.478 0.787 0.490
F 2i 0.868 0.962 0.173
F 2i 0.754 0.106 0.669
F 2i 0.790 0.944 0.930
F 2i 0.792 0.530 0.413
Ag has 7 F at 2.37–2.76 Å; B has 4 F at 1.37–1.42 Å; Pb has 9 F at 2.56–2.71 Å.
Volume 12.73 Å³/atom. Energy +4.4 meV/atom.
By those neighbours, the Ag polyhedra share edges with one another and form isolated groups; no two B share an anion; no two Pb share an anion. All the bonds between cations and anions together form a three-dimensional network.

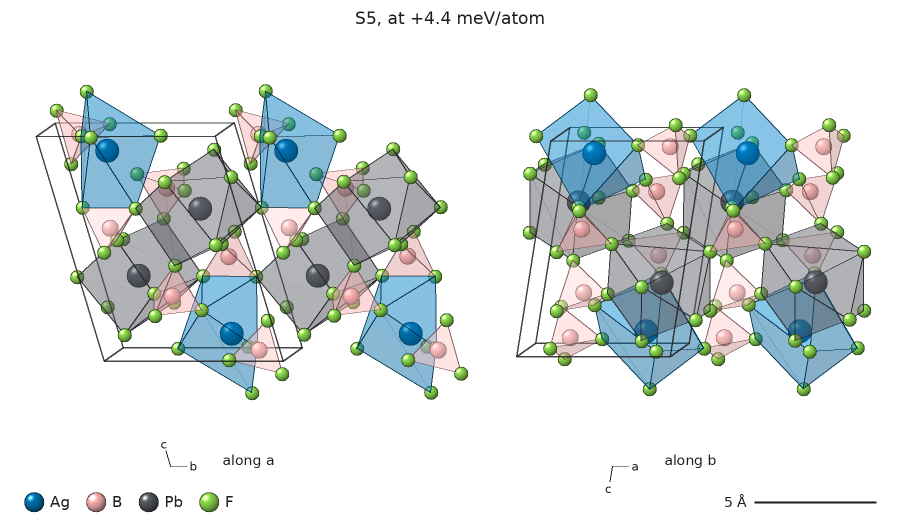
S5, at +4.4 meV/atom, seen along a (left) and along b (right), with its conventional cell outlined. Polyhedra are drawn round Ag, B and Pb.

S6, with 34 atoms in the cell that was calculated:
P-1; a 4.968, b 9.166, c 11.047, α 66.9, β 87.4, γ 88.2
Ag 2i 0.278 0.251 0.692
B 2i 0.245 0.306 0.991
B 2i 0.229 0.997 0.362
B 2i 0.786 0.507 0.654
Pb 2i 0.716 0.274 0.254
F 2i 0.717 0.110 0.512
F 2i 0.023 0.030 0.675
F 2i 0.433 0.990 0.274
F 2i 0.956 0.759 0.912
F 2i 0.517 0.685 0.949
F 2i 0.058 0.550 0.644
F 2i 0.653 0.605 0.543
F 2i 0.339 0.473 0.236
F 2i 0.774 0.349 0.671
F 2i 0.224 0.154 0.357
F 2i 0.164 0.460 0.908
F 2i 0.286 0.214 0.918
Ag has 7 F at 2.39–2.77 Å; B has 4 F at 1.38–1.41 Å; Pb has 10 F at 2.46–2.92 Å.
Volume 13.59 Å³/atom. Energy +4.4 meV/atom.
By those neighbours, the Ag polyhedra share corners with one another and form chains; no two B share an anion; the Pb polyhedra share corners with one another and form chains. All the bonds between cations and anions together form a three-dimensional network.

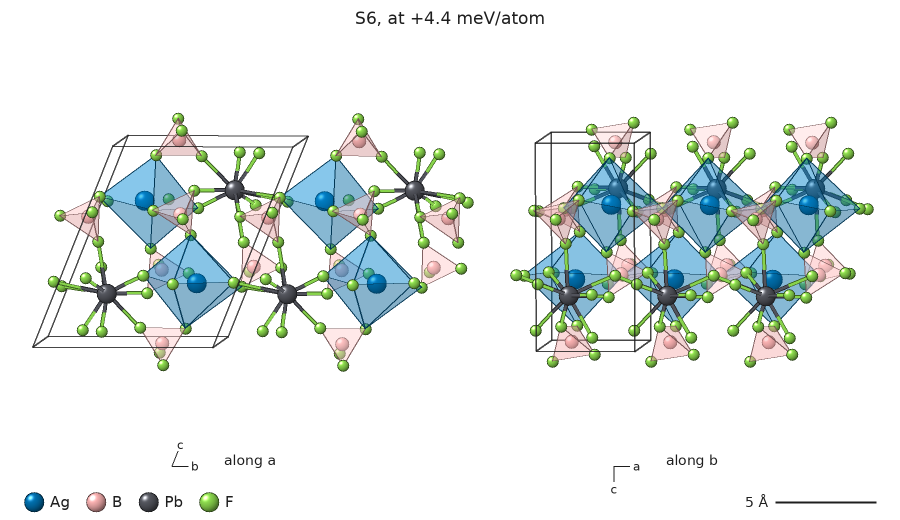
S6, at +4.4 meV/atom, seen along a (left) and along b (right), with its conventional cell outlined. Polyhedra are drawn round Ag and B.

S7, with 34 atoms in the cell that was calculated:
P1; a 5.021, b 9.054, c 10.572, α 70.3, β 87.7, γ 87.2
Ag 0.769 0.755 0.663
Ag 0.230 0.246 0.338
B 0.754 0.804 0.983
B 0.244 0.197 0.018
B 0.735 0.503 0.361
B 0.263 0.497 0.640
B 0.275 0.002 0.668
B 0.723 0.998 0.334
Pb 0.213 0.775 0.250
Pb 0.785 0.225 0.751
F 0.219 0.608 0.515
F 0.504 0.521 0.689
F 0.949 0.497 0.274
F 0.050 0.504 0.727
F 0.435 0.252 0.915
F 0.994 0.209 0.959
F 0.003 0.791 0.042
F 0.562 0.748 0.087
F 0.540 0.046 0.637
F 0.109 0.094 0.565
F 0.890 0.906 0.436
F 0.808 0.970 0.216
F 0.188 0.030 0.785
F 0.258 0.845 0.682
F 0.722 0.656 0.369
F 0.458 0.953 0.365
F 0.692 0.962 0.912
F 0.758 0.717 0.899
F 0.304 0.039 0.090
F 0.239 0.285 0.102
F 0.739 0.155 0.318
F 0.780 0.392 0.487
F 0.276 0.344 0.633
F 0.494 0.479 0.312
Ag has 7 F at 2.40–2.76 Å; B has 4 F at 1.37–1.41 Å; Pb has 10 F at 2.43–2.89 Å.
Volume 13.29 Å³/atom. Energy +4.4 meV/atom.
By those neighbours, the Ag polyhedra share corners with one another and form chains; no two B share an anion; the Pb polyhedra share corners with one another and form chains. All the bonds between cations and anions together form a three-dimensional network.

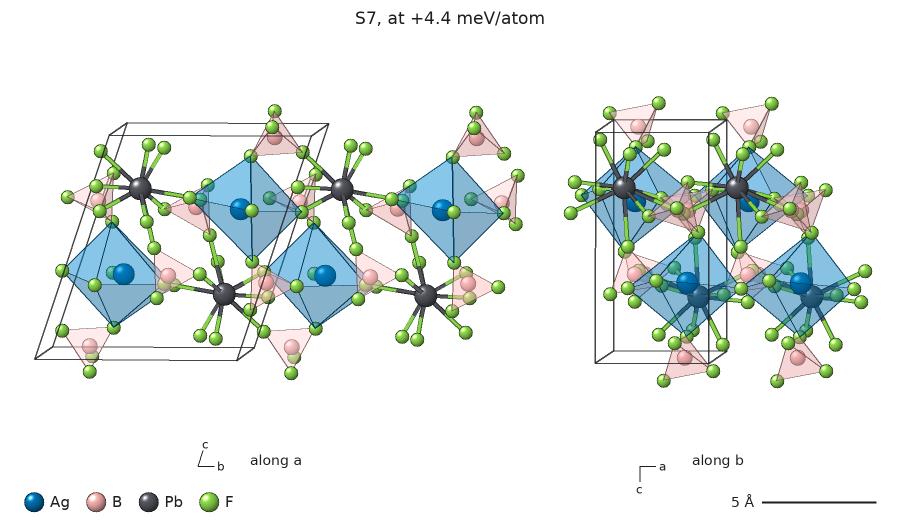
S7, at +4.4 meV/atom, seen along a (left) and along b (right), with its conventional cell outlined. Polyhedra are drawn round Ag and B.

S8, with 34 atoms in the cell that was calculated:
P1; a 5.004, b 9.104, c 10.750, α 69.0, β 87.6, γ 87.5
Ag 0.787 0.752 0.169
Ag 0.241 0.244 0.823
B 0.765 0.803 0.481
B 0.262 0.194 0.510
B 0.747 0.499 0.857
B 0.279 0.497 0.135
B 0.292 0.002 0.159
B 0.734 0.994 0.833
Pb 0.227 0.772 0.747
Pb 0.799 0.224 0.245
F 0.233 0.606 0.009
F 0.525 0.522 0.180
F 0.958 0.492 0.770
F 0.070 0.504 0.222
F 0.456 0.252 0.408
F 0.015 0.199 0.451
F 0.013 0.798 0.540
F 0.571 0.745 0.583
F 0.561 0.046 0.135
F 0.137 0.096 0.053
F 0.890 0.900 0.938
F 0.833 0.969 0.718
F 0.194 0.027 0.274
F 0.278 0.845 0.174
F 0.738 0.653 0.860
F 0.466 0.950 0.857
F 0.697 0.960 0.406
F 0.780 0.714 0.402
F 0.330 0.037 0.586
F 0.246 0.283 0.590
F 0.749 0.151 0.817
F 0.794 0.390 0.983
F 0.289 0.343 0.132
F 0.503 0.474 0.812
Ag has 7 F at 2.40–2.76 Å; B has 4 F at 1.38–1.41 Å; Pb has 10 F at 2.44–2.87 Å.
Volume 13.43 Å³/atom. Energy +4.4 meV/atom.
By those neighbours, the Ag polyhedra share corners with one another and form chains; no two B share an anion; the Pb polyhedra share corners with one another and form chains. All the bonds between cations and anions together form a three-dimensional network.

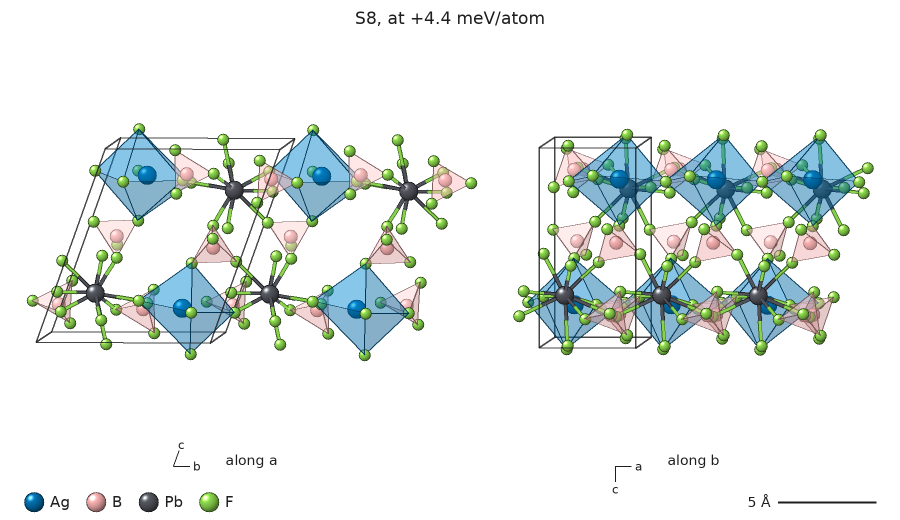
S8, at +4.4 meV/atom, seen along a (left) and along b (right), with its conventional cell outlined. Polyhedra are drawn round Ag and B.

S9, with 34 atoms in the cell that was calculated:
P1; a 6.596, b 7.098, c 9.070, α 90.5, β 90.3, γ 98.1
Ag 0.091 0.811 0.143
Ag 0.997 0.086 0.634
B 0.821 0.714 0.803
B 0.583 0.780 0.181
B 0.884 0.490 0.437
B 0.266 0.192 0.296
B 0.505 0.123 0.676
B 0.206 0.413 0.934
Pb 0.734 0.276 0.064
Pb 0.358 0.625 0.566
F 0.743 0.932 0.194
F 0.987 0.413 0.554
F 0.671 0.612 0.156
F 0.700 0.539 0.487
F 0.345 0.971 0.686
F 0.389 0.360 0.983
F 0.877 0.841 0.919
F 0.209 0.064 0.409
F 0.121 0.155 0.182
F 0.804 0.527 0.850
F 0.243 0.549 0.825
F 0.633 0.091 0.561
F 0.417 0.290 0.654
F 0.075 0.254 0.881
F 0.457 0.162 0.241
F 0.632 0.747 0.745
F 0.012 0.652 0.389
F 0.456 0.812 0.065
F 0.469 0.763 0.311
F 0.849 0.355 0.325
F 0.619 0.140 0.808
F 0.105 0.489 0.052
F 0.280 0.378 0.347
F 0.967 0.750 0.691
Ag has 6 F at 2.43–2.60 Å; B has 4 F at 1.38–1.41 Å; Pb has 9 F at 2.48–2.83 Å.
Volume 12.36 Å³/atom. Energy +5.0 meV/atom.
By those neighbours, no two Ag share an anion; no two B share an anion; no two Pb share an anion. All the bonds between cations and anions together form a three-dimensional network.

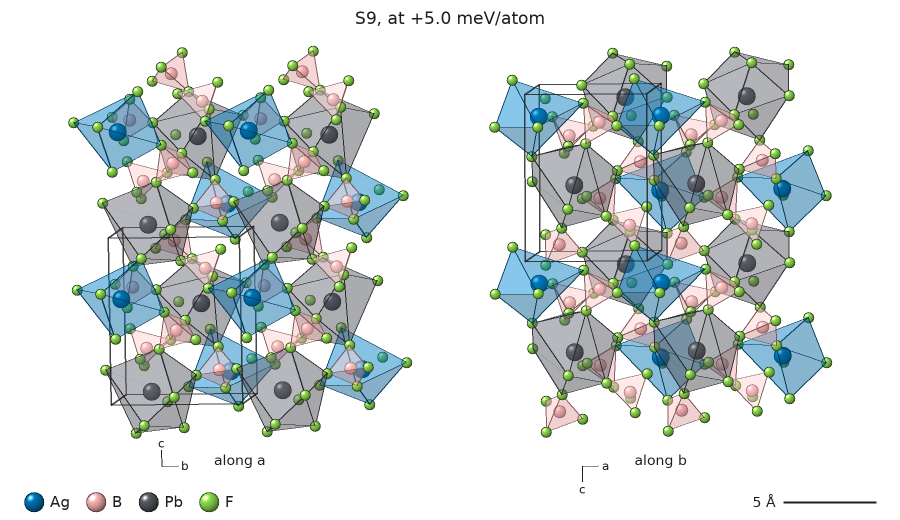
S9, at +5.0 meV/atom, seen along a (left) and along b (right), with its conventional cell outlined. Polyhedra are drawn round Ag, B and Pb.

S10, with 34 atoms in the cell that was calculated:
P-1; a 6.426, b 7.968, c 9.144, α 98.9, β 107.7, γ 104.3
Ag 2i 0.699 0.093 0.376
B 2i 0.248 0.431 0.597
B 2i 0.114 0.923 0.248
B 2i 0.623 0.260 0.023
Pb 2i 0.185 0.390 0.193
F 2i 0.910 0.554 0.332
F 2i 0.036 0.061 0.674
F 2i 0.533 0.689 0.918
F 2i 0.516 0.127 0.887
F 2i 0.299 0.883 0.348
F 2i 0.363 0.598 0.580
F 2i 0.226 0.796 0.860
F 2i 0.865 0.686 0.554
F 2i 0.795 0.913 0.787
F 2i 0.766 0.412 0.999
F 2i 0.416 0.367 0.686
F 2i 0.004 0.791 0.106
Ag has 7 F at 2.44–2.73 Å; B has 4 F at 1.36–1.42 Å; Pb has 10 F at 2.49–2.98 Å.
Volume 12.31 Å³/atom. Energy +5.2 meV/atom.
By those neighbours, the Ag polyhedra share edges with one another and form isolated groups; no two B share an anion; the Pb polyhedra share edges with one another and form isolated groups. All the bonds between cations and anions together form a three-dimensional network.

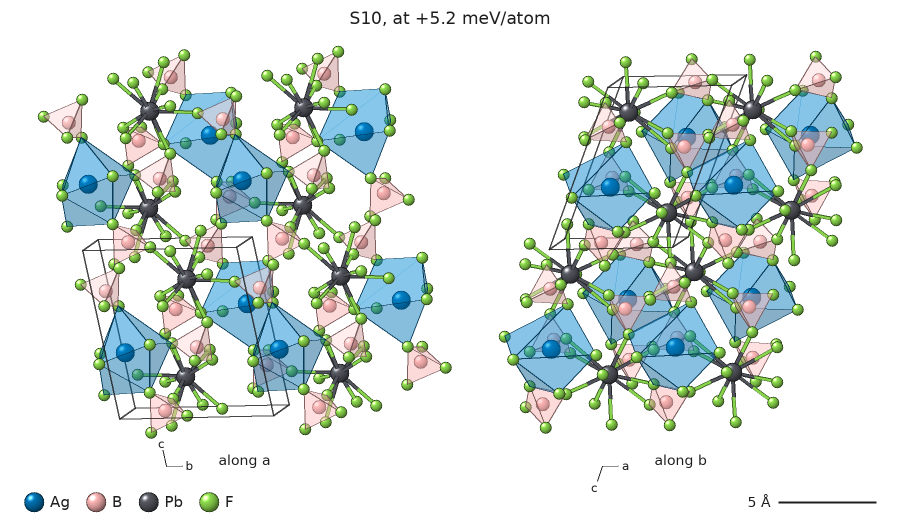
S10, at +5.2 meV/atom, seen along a (left) and along b (right), with its conventional cell outlined. Polyhedra are drawn round Ag and B.

S11, with 34 atoms in the cell that was calculated:
P1; a 4.944, b 9.077, c 10.345, α 90.2, β 91.1, γ 90.3
Ag 0.788 0.141 0.788
Ag 0.210 0.894 0.210
B 0.709 0.115 0.146
B 0.691 0.337 0.508
B 0.713 0.612 0.128
B 0.275 0.866 0.855
B 0.291 0.716 0.495
B 0.278 0.359 0.873
Pb 0.207 0.402 0.247
Pb 0.777 0.640 0.756
F 0.455 0.298 0.438
F 0.801 0.650 0.006
F 0.453 0.163 0.186
F 0.712 0.457 0.144
F 0.872 0.402 0.422
F 0.756 0.160 0.022
F 0.523 0.753 0.568
F 0.538 0.418 0.859
F 0.533 0.909 0.817
F 0.096 0.428 0.786
F 0.100 0.653 0.577
F 0.271 0.710 0.855
F 0.079 0.911 0.764
F 0.359 0.612 0.401
F 0.194 0.384 0.999
F 0.217 0.921 0.975
F 0.281 0.210 0.844
F 0.187 0.841 0.436
F 0.908 0.176 0.231
F 0.625 0.440 0.603
F 0.893 0.668 0.221
F 0.718 0.963 0.158
F 0.450 0.660 0.145
F 0.804 0.214 0.565
Ag has 6 or 7 F at 2.39–2.73 Å; B has 4 F at 1.37–1.42 Å; Pb has 10 F at 2.47–2.89 Å.
Volume 13.65 Å³/atom. Energy +5.4 meV/atom.
By those neighbours, the Ag polyhedra share corners with one another and form chains; no two B share an anion; the Pb polyhedra share corners with one another and form chains. All the bonds between cations and anions together form a three-dimensional network.

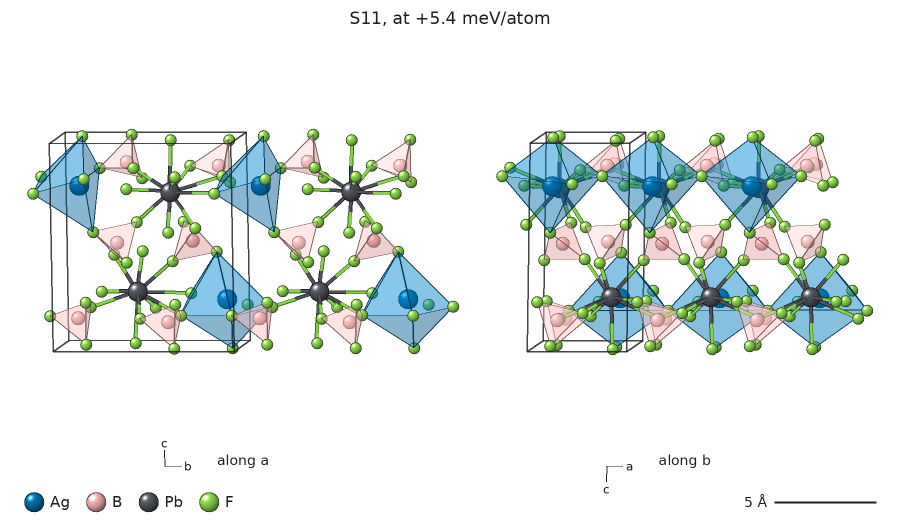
S11, at +5.4 meV/atom, seen along a (left) and along b (right), with its conventional cell outlined. Polyhedra are drawn round Ag and B.

S12, with 34 atoms in the cell that was calculated:
P1; a 5.039, b 8.998, c 10.702, α 70.0, β 90.0, γ 90.0
Ag 0.271 0.734 0.346
Ag 0.772 0.266 0.655
B 0.222 0.697 0.017
B 0.722 0.303 0.983
B 0.271 0.001 0.634
B 0.770 0.999 0.366
B 0.758 0.500 0.330
B 0.258 0.500 0.672
Pb 0.767 0.733 0.757
Pb 0.266 0.268 0.243
F 0.765 0.892 0.495
F 0.002 0.979 0.302
F 0.503 0.022 0.698
F 0.545 0.981 0.297
F 0.922 0.261 0.080
F 0.480 0.246 0.047
F 0.422 0.740 0.920
F 0.979 0.754 0.954
F 0.024 0.450 0.351
F 0.604 0.416 0.440
F 0.105 0.584 0.561
F 0.525 0.551 0.650
F 0.659 0.468 0.219
F 0.746 0.660 0.310
F 0.271 0.844 0.635
F 0.159 0.532 0.782
F 0.205 0.532 0.072
F 0.272 0.762 0.114
F 0.705 0.468 0.929
F 0.772 0.239 0.887
F 0.247 0.340 0.691
F 0.265 0.108 0.506
F 0.771 0.156 0.365
F 0.046 0.019 0.704
Ag has 7 F at 2.39–2.83 Å; B has 4 F at 1.37–1.41 Å; Pb has 10 F at 2.43–2.88 Å.
Volume 13.41 Å³/atom. Energy +5.4 meV/atom.
By those neighbours, the Ag polyhedra share corners with one another and form chains; no two B share an anion; the Pb polyhedra share corners with one another and form chains. All the bonds between cations and anions together form a three-dimensional network.

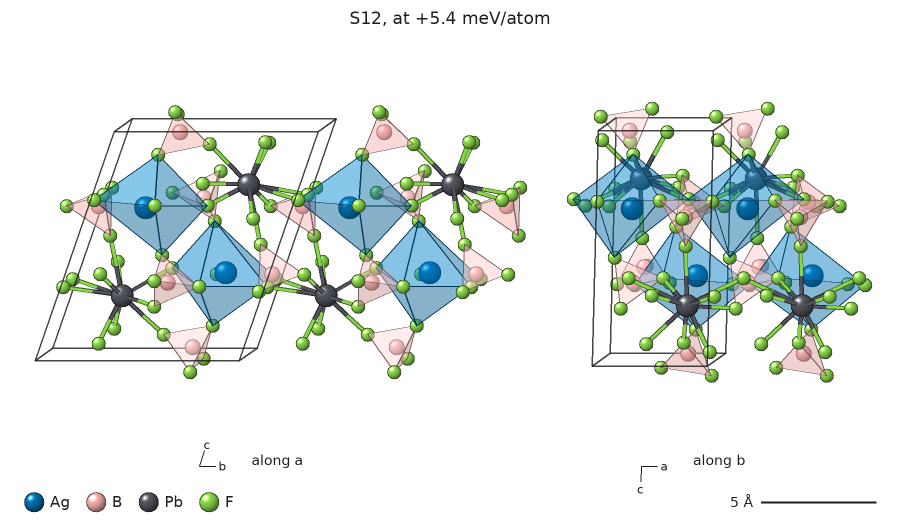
S12, at +5.4 meV/atom, seen along a (left) and along b (right), with its conventional cell outlined. Polyhedra are drawn round Ag and B.

S13, with 34 atoms in the cell that was calculated:
P1; a 4.515, b 9.582, c 10.489, α 82.9, β 87.6, γ 80.0
Ag 0.041 0.993 0.019
Ag 0.038 0.993 0.518
B 0.523 0.105 0.246
B 0.558 0.879 0.793
B 0.329 0.653 0.118
B 0.380 0.302 0.543
B 0.699 0.683 0.496
B 0.751 0.331 0.920
Pb 0.829 0.397 0.273
Pb 0.250 0.588 0.766
F 0.662 0.955 0.686
F 0.651 0.600 0.400
F 0.427 0.384 0.639
F 0.419 0.029 0.353
F 0.852 0.334 0.044
F 0.227 0.649 0.995
F 0.495 0.046 0.134
F 0.586 0.939 0.905
F 0.211 0.781 0.161
F 0.239 0.190 0.592
F 0.841 0.793 0.446
F 0.870 0.204 0.876
F 0.827 0.115 0.261
F 0.254 0.869 0.779
F 0.642 0.627 0.117
F 0.660 0.252 0.485
F 0.420 0.734 0.553
F 0.438 0.356 0.921
F 0.840 0.447 0.838
F 0.872 0.594 0.593
F 0.362 0.248 0.233
F 0.718 0.737 0.806
F 0.206 0.390 0.446
F 0.239 0.538 0.202
Ag has 6 F at 2.40–2.76 Å; B has 4 F at 1.37–1.43 Å; Pb has 10 F at 2.50–2.86 Å.
Volume 13.04 Å³/atom. Energy +5.4 meV/atom.
By those neighbours, the Ag polyhedra share edges with one another and form isolated groups and chains; no two B share an anion; the Pb polyhedra share edges with one another and form chains. All the bonds between cations and anions together form a three-dimensional network.

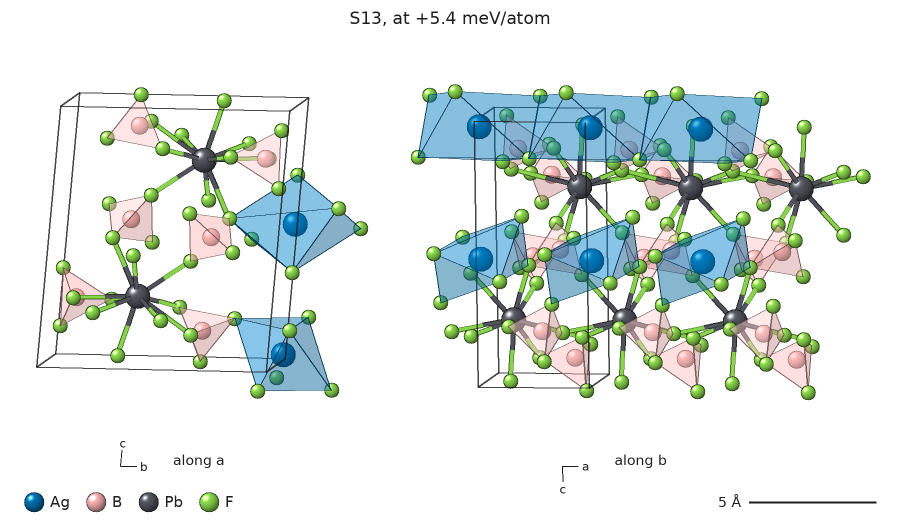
S13, at +5.4 meV/atom, seen along a (left) and along b (right), with its conventional cell outlined. Polyhedra are drawn round Ag and B.

S14, with 34 atoms in the cell that was calculated:
P1; a 6.789, b 6.845, c 9.045, α 90.0, β 90.0, γ 98.3
Ag 0.925 0.184 0.154
Ag 0.995 0.881 0.655
B 0.186 0.274 0.828
B 0.441 0.196 0.179
B 0.130 0.469 0.435
B 0.734 0.791 0.329
B 0.480 0.869 0.679
B 0.791 0.596 0.935
Pb 0.298 0.739 0.066
Pb 0.622 0.326 0.566
F 0.268 0.076 0.227
F 0.088 0.583 0.555
F 0.396 0.377 0.133
F 0.306 0.390 0.461
F 0.653 0.989 0.727
F 0.614 0.675 0.961
F 0.141 0.134 0.940
F 0.779 0.931 0.441
F 0.869 0.838 0.214
F 0.173 0.461 0.884
F 0.771 0.484 0.806
F 0.398 0.969 0.564
F 0.525 0.688 0.633
F 0.946 0.753 0.916
F 0.541 0.795 0.277
F 0.380 0.270 0.777
F 0.975 0.312 0.416
F 0.523 0.096 0.064
F 0.582 0.222 0.293
F 0.150 0.581 0.306
F 0.338 0.843 0.793
F 0.832 0.482 0.055
F 0.748 0.604 0.384
F 0.052 0.227 0.713
Ag has 7 F at 2.40–2.84 Å; B has 4 F at 1.38–1.40 Å; Pb has 9 F at 2.44–2.76 Å.
Volume 12.23 Å³/atom. Energy +5.5 meV/atom.
By those neighbours, no two Ag share an anion; no two B share an anion; no two Pb share an anion. All the bonds between cations and anions together form a three-dimensional network.

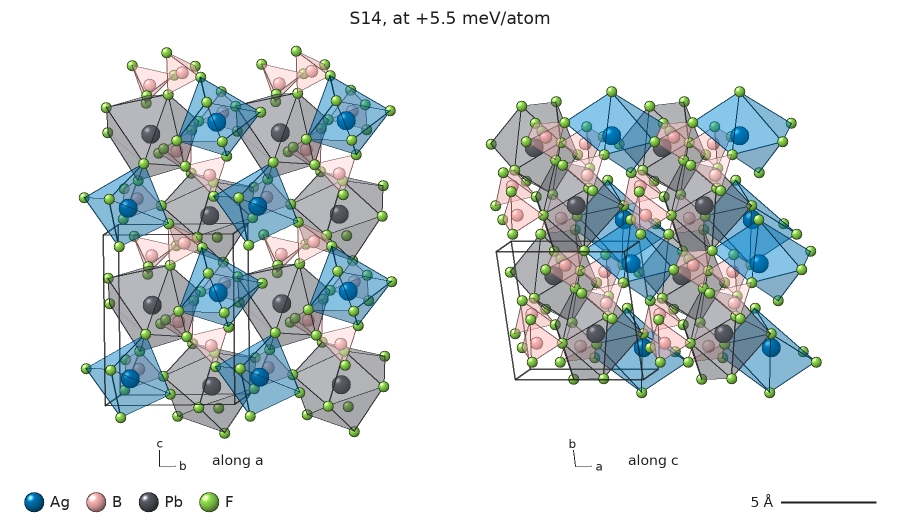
S14, at +5.5 meV/atom, seen along a (left) and along c (right), with its conventional cell outlined. Polyhedra are drawn round Ag, B and Pb.

S15, with 34 atoms in the cell that was calculated:
P1; a 4.956, b 9.069, c 11.207, α 67.2, β 88.7, γ 89.9
Ag 0.241 0.012 0.274
Ag 0.797 0.064 0.708
B 0.298 0.336 0.983
B 0.728 0.727 0.980
B 0.296 0.386 0.614
B 0.743 0.759 0.344
B 0.744 0.260 0.352
B 0.303 0.877 0.626
Pb 0.804 0.558 0.722
Pb 0.240 0.520 0.237
F 0.744 0.917 0.332
F 0.487 0.724 0.310
F 0.550 0.321 0.651
F 0.094 0.296 0.700
F 0.496 0.726 0.054
F 0.915 0.621 0.059
F 0.070 0.416 0.918
F 0.508 0.357 0.892
F 0.484 0.223 0.327
F 0.817 0.165 0.475
F 0.193 0.897 0.509
F 0.155 0.757 0.726
F 0.742 0.424 0.335
F 0.932 0.249 0.261
F 0.295 0.539 0.621
F 0.574 0.830 0.628
F 0.375 0.403 0.070
F 0.242 0.175 0.048
F 0.658 0.676 0.882
F 0.834 0.881 0.926
F 0.293 0.016 0.649
F 0.243 0.400 0.489
F 0.941 0.741 0.259
F 0.799 0.655 0.469
Ag has 7 F at 2.37–2.84 Å (uncounted ones from 2.93); B has 4 F at 1.37–1.43 Å; Pb has 10 F at 2.48–2.87 Å.
Volume 13.65 Å³/atom. Energy +5.8 meV/atom.
By those neighbours, the Ag polyhedra share corners with one another and form chains; no two B share an anion; the Pb polyhedra share corners with one another and form chains. All the bonds between cations and anions together form a three-dimensional network.

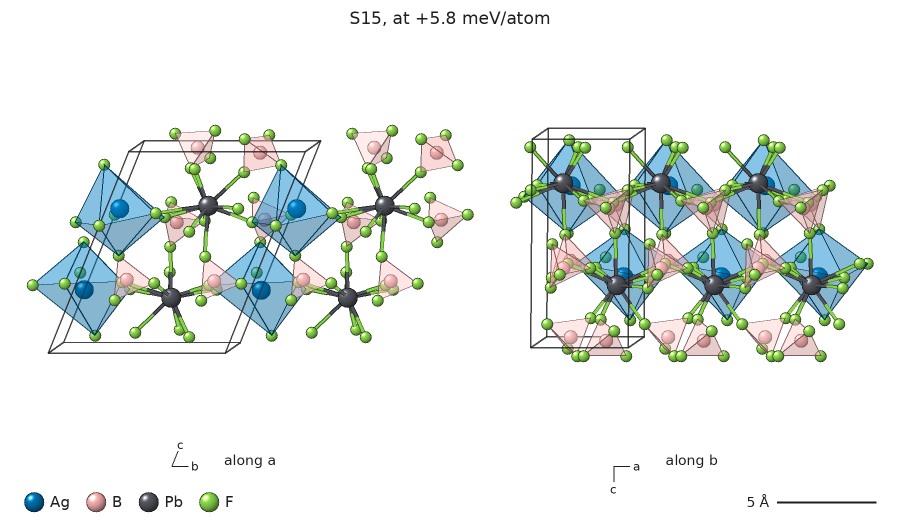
S15, at +5.8 meV/atom, seen along a (left) and along b (right), with its conventional cell outlined. Polyhedra are drawn round Ag and B.

S16, with 34 atoms in the cell that was calculated:
P1; a 4.502, b 9.593, c 10.522, α 83.1, β 87.6, γ 79.5
Ag 0.009 0.978 0.023
Ag 0.033 0.983 0.521
B 0.508 0.095 0.245
B 0.545 0.873 0.792
B 0.318 0.644 0.118
B 0.373 0.294 0.541
B 0.696 0.674 0.497
B 0.959 0.325 0.922
Pb 0.818 0.388 0.273
Pb 0.264 0.580 0.765
F 0.647 0.949 0.685
F 0.647 0.592 0.402
F 0.422 0.376 0.636
F 0.409 0.021 0.354
F 0.832 0.331 0.045
F 0.223 0.644 0.994
F 0.473 0.033 0.136
F 0.570 0.934 0.903
F 0.190 0.769 0.165
F 0.228 0.186 0.590
F 0.836 0.784 0.448
F 0.946 0.196 0.880
F 0.814 0.105 0.256
F 0.710 0.731 0.805
F 0.632 0.621 0.121
F 0.654 0.241 0.484
F 0.414 0.726 0.554
F 0.799 0.439 0.838
F 0.255 0.350 0.921
F 0.868 0.586 0.594
F 0.346 0.238 0.232
F 0.241 0.862 0.777
F 0.203 0.383 0.443
F 0.232 0.526 0.197
Ag has 6 F at 2.39–2.76 Å; B has 4 F at 1.37–1.43 Å; Pb has 10 F at 2.49–2.84 Å.
Volume 13.05 Å³/atom. Energy +5.9 meV/atom.
By those neighbours, the Ag polyhedra share edges with one another and form isolated groups and chains; no two B share an anion; the Pb polyhedra share edges with one another and form chains. All the bonds between cations and anions together form a three-dimensional network.

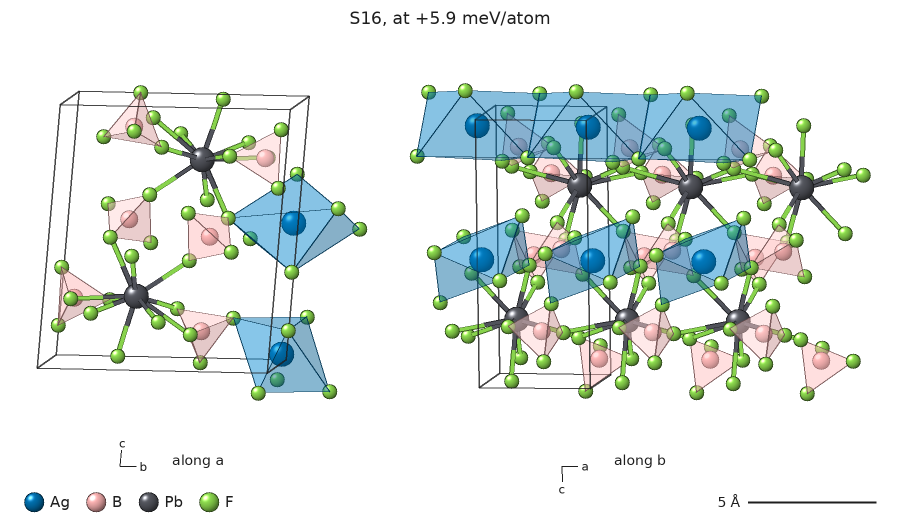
S16, at +5.9 meV/atom, seen along a (left) and along b (right), with its conventional cell outlined. Polyhedra are drawn round Ag and B.

S17, with 34 atoms in the cell that was calculated:
P-1; a 6.719, b 7.339, c 9.543, α 108.1, β 97.0, γ 102.3
Ag 2i 0.189 0.346 0.408
B 2i 0.902 0.740 0.967
B 2i 0.213 0.870 0.447
B 2i 0.640 0.346 0.234
Pb 2i 0.552 0.214 0.840
F 2i 0.388 0.554 0.869
F 2i 0.198 0.189 0.915
F 2i 0.697 0.013 0.403
F 2i 0.550 0.142 0.154
F 2i 0.116 0.787 0.024
F 2i 0.249 0.985 0.355
F 2i 0.825 0.533 0.902
F 2i 0.311 0.717 0.399
F 2i 0.003 0.793 0.433
F 2i 0.867 0.823 0.859
F 2i 0.848 0.380 0.292
F 2i 0.541 0.417 0.351
Ag has 7 F at 2.40–2.70 Å; B has 4 F at 1.37–1.42 Å; Pb has 9 F at 2.44–2.89 Å.
Volume 12.59 Å³/atom. Energy +6.2 meV/atom.
By those neighbours, the Ag polyhedra share edges with one another and form isolated groups; no two B share an anion; the Pb polyhedra share edges with one another and form isolated groups. All the bonds between cations and anions together form a three-dimensional network.

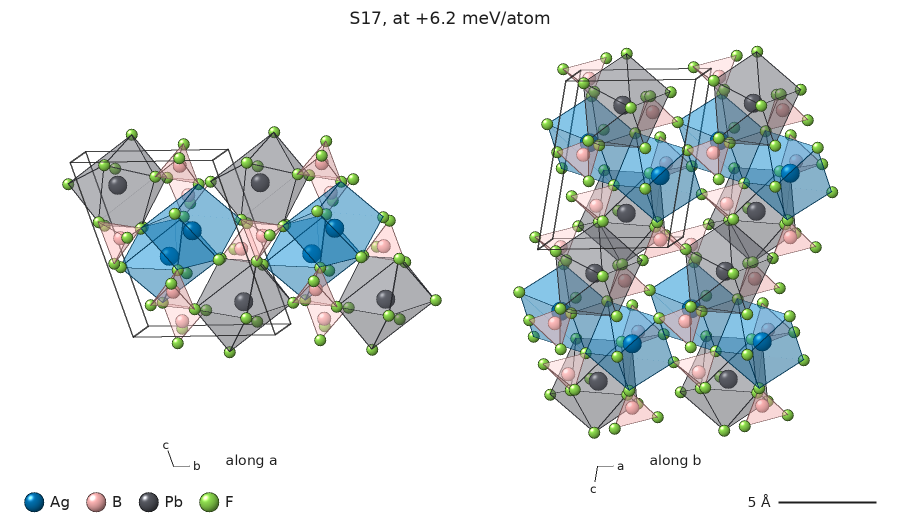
S17, at +6.2 meV/atom, seen along a (left) and along b (right), with its conventional cell outlined. Polyhedra are drawn round Ag, B and Pb.

S18, with 34 atoms in the cell that was calculated:
P1; a 4.500, b 9.624, c 10.494, α 83.0, β 86.4, γ 79.6
Ag 0.484 0.491 0.665
Ag 0.554 0.495 0.168
B 0.826 0.615 0.883
B 0.035 0.384 0.434
B 0.879 0.807 0.182
B 0.200 0.191 0.137
B 0.242 0.840 0.562
B 0.813 0.161 0.760
Pb 0.302 0.904 0.913
Pb 0.741 0.092 0.407
F 0.916 0.239 0.196
F 0.373 0.101 0.232
F 0.712 0.892 0.083
F 0.164 0.754 0.126
F 0.144 0.460 0.327
F 0.732 0.374 0.418
F 0.936 0.544 0.997
F 0.509 0.626 0.888
F 0.928 0.865 0.564
F 0.363 0.709 0.525
F 0.686 0.286 0.806
F 0.128 0.138 0.759
F 0.333 0.949 0.472
F 0.343 0.853 0.682
F 0.727 0.044 0.841
F 0.716 0.159 0.636
F 0.880 0.757 0.869
F 0.950 0.550 0.777
F 0.199 0.242 0.447
F 0.053 0.445 0.545
F 0.735 0.699 0.235
F 0.923 0.893 0.275
F 0.339 0.303 0.090
F 0.156 0.111 0.040
Ag has 7 F at 2.39–2.84 Å; B has 4 F at 1.37–1.43 Å; Pb has 10 F at 2.49–2.85 Å.
Volume 13.04 Å³/atom. Energy +6.3 meV/atom.
By those neighbours, the Ag polyhedra share edges with one another and form isolated groups and chains; no two B share an anion; the Pb polyhedra share edges with one another and form chains. All the bonds between cations and anions together form a three-dimensional network.

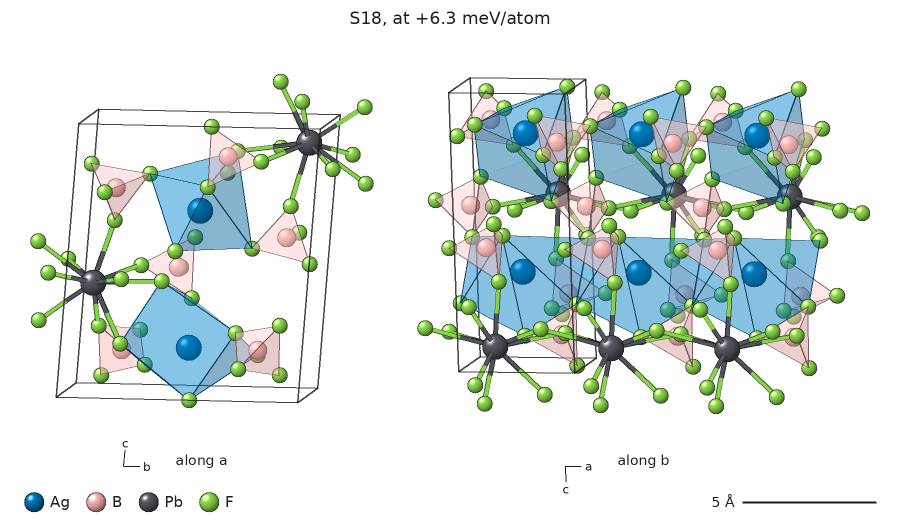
S18, at +6.3 meV/atom, seen along a (left) and along b (right), with its conventional cell outlined. Polyhedra are drawn round Ag and B.

S19, with 34 atoms in the cell that was calculated:
P-1; a 5.079, b 8.424, c 10.526, α 105.5, β 93.0, γ 92.8
Ag 2i 0.263 0.607 0.650
B 2i 0.213 0.820 0.988
B 2i 0.256 0.177 0.427
B 2i 0.777 0.362 0.705
Pb 2i 0.693 0.878 0.210
F 2i 0.982 0.891 0.643
F 2i 0.531 0.884 0.649
F 2i 0.703 0.032 0.917
F 2i 0.044 0.226 0.991
F 2i 0.386 0.702 0.000
F 2i 0.791 0.340 0.571
F 2i 0.021 0.528 0.226
F 2i 0.805 0.208 0.733
F 2i 0.529 0.413 0.744
F 2i 0.217 0.847 0.861
F 2i 0.268 0.347 0.446
F 2i 0.277 0.138 0.547
Ag has 9 F at 2.43–2.90 Å; B has 4 F at 1.38–1.42 Å; Pb has 10 F at 2.52–2.82 Å.
Volume 12.72 Å³/atom. Energy +6.3 meV/atom.

S20, with 34 atoms in the cell that was calculated:
C2; a 18.401, b 4.568, c 10.412, α 90.0, β 96.0, γ 90.0
Ag 2b 0.000 0.960 0.500
Ag 2a 0.000 0.980 0.000
B 4c 0.557 0.975 0.273
B 4c 0.833 0.165 0.406
B 4c 0.654 0.054 0.982
Pb 4c 0.706 0.568 0.242
F 4c 0.991 0.629 0.812
F 4c 0.817 0.463 0.408
F 4c 0.676 0.042 0.858
F 4c 0.560 0.678 0.237
F 4c 0.835 0.052 0.532
F 4c 0.538 0.994 0.398
F 4c 0.898 0.111 0.357
F 4c 0.592 0.892 0.992
F 4c 0.642 0.345 0.018
F 4c 0.871 0.582 0.729
F 4c 0.713 0.946 0.069
F 4c 0.726 0.532 0.673
Ag has 6 or 8 F at 2.38–2.78 Å; B has 4 F at 1.37–1.43 Å; Pb has 10 F at 2.51–2.85 Å.
Volume 12.80 Å³/atom. Energy +6.3 meV/atom.

S21, with 34 atoms in the cell that was calculated:
Cc; a 10.920, b 8.816, c 9.125, α 90.0, β 106.1, γ 90.0
Ag 4a 0.805 0.253 0.208
B 4a 0.107 0.565 0.706
B 4a 0.772 0.552 0.002
B 4a 0.438 0.530 0.528
Pb 4a 0.943 0.263 0.812
F 4a 0.041 0.887 0.112
F 4a 0.955 0.127 0.062
F 4a 0.002 0.410 0.261
F 4a 0.661 0.387 0.407
F 4a 0.077 0.601 0.551
F 4a 0.424 0.545 0.372
F 4a 0.133 0.407 0.724
F 4a 0.787 0.601 0.465
F 4a 0.330 0.579 0.567
F 4a 0.211 0.353 0.288
F 4a 0.769 0.560 0.154
F 4a 0.877 0.366 0.487
Ag has 7 F at 2.39–2.75 Å; B has 4 F at 1.38–1.42 Å; Pb has 12 F at 2.55–3.01 Å.
Volume 12.41 Å³/atom. Energy +6.5 meV/atom.

S22, with 34 atoms in the cell that was calculated:
P1; a 5.102, b 8.390, c 10.546, α 74.6, β 85.8, γ 88.5
Ag 0.731 0.893 0.649
Ag 0.266 0.107 0.350
B 0.764 0.680 0.989
B 0.232 0.320 0.011
B 0.752 0.322 0.426
B 0.213 0.142 0.701
B 0.244 0.678 0.573
B 0.784 0.859 0.298
Pb 0.706 0.380 0.789
Pb 0.290 0.620 0.210
F 0.015 0.605 0.642
F 0.604 0.975 0.237
F 0.956 0.092 0.749
F 0.535 0.378 0.351
F 0.253 0.294 0.732
F 0.717 0.360 0.547
F 0.279 0.640 0.452
F 0.742 0.708 0.266
F 0.985 0.270 0.988
F 0.770 0.657 0.861
F 0.699 0.530 0.081
F 0.226 0.342 0.138
F 0.424 0.205 0.995
F 0.010 0.730 0.011
F 0.298 0.470 0.919
F 0.572 0.795 0.004
F 0.981 0.396 0.357
F 0.239 0.169 0.566
F 0.042 0.907 0.250
F 0.461 0.622 0.648
F 0.773 0.152 0.444
F 0.396 0.028 0.761
F 0.758 0.832 0.433
F 0.225 0.849 0.555
Ag has 9 F at 2.43–2.90 Å; B has 4 F at 1.38–1.42 Å; Pb has 10 F at 2.53–2.93 Å.
Volume 12.77 Å³/atom. Energy +6.6 meV/atom.

S23, with 34 atoms in the cell that was calculated:
P1; a 4.705, b 9.695, c 10.238, α 87.9, β 88.6, γ 90.0
Ag 0.794 0.107 0.819
Ag 0.282 0.891 0.208
B 0.209 0.688 0.498
B 0.758 0.307 0.534
B 0.806 0.650 0.138
B 0.295 0.865 0.846
B 0.336 0.348 0.892
B 0.782 0.138 0.180
Pb 0.753 0.603 0.766
Pb 0.244 0.392 0.264
F 0.201 0.727 0.838
F 0.233 0.457 0.811
F 0.407 0.631 0.584
F 0.546 0.366 0.455
F 0.097 0.621 0.135
F 0.710 0.280 0.191
F 0.847 0.408 0.619
F 0.965 0.722 0.571
F 0.593 0.861 0.825
F 0.673 0.555 0.228
F 0.634 0.361 0.891
F 0.642 0.063 0.278
F 0.655 0.194 0.605
F 0.765 0.784 0.178
F 0.230 0.911 0.969
F 0.709 0.094 0.059
F 0.265 0.222 0.844
F 0.318 0.802 0.431
F 0.987 0.271 0.453
F 0.692 0.633 0.016
F 0.172 0.947 0.751
F 0.078 0.130 0.196
F 0.225 0.361 0.018
F 0.134 0.587 0.409
Ag has 7 F at 2.42–2.90 Å; B has 4 F at 1.37–1.43 Å; Pb has 9 or 10 F at 2.45–2.94 Å.
Volume 13.72 Å³/atom. Energy +6.6 meV/atom.

S24, with 34 atoms in the cell that was calculated:
P-1; a 4.497, b 9.635, c 10.495, α 83.4, β 87.7, γ 78.8
Ag 1g 0.000 0.500 0.500
Ag 1c 0.000 0.500 0.000
B 2i 0.519 0.389 0.273
B 2i 0.932 0.842 0.401
B 2i 0.662 0.190 0.978
Pb 2i 0.234 0.097 0.246
F 2i 0.787 0.620 0.737
F 2i 0.385 0.892 0.117
F 2i 0.197 0.157 0.475
F 2i 0.553 0.453 0.382
F 2i 0.926 0.714 0.355
F 2i 0.379 0.243 0.035
F 2i 0.616 0.461 0.164
F 2i 0.227 0.867 0.402
F 2i 0.803 0.299 0.930
F 2i 0.232 0.043 0.680
F 2i 0.166 0.898 0.924
F 2i 0.684 0.247 0.287
Ag has 6 F at 2.40–2.71 Å; B has 4 F at 1.37–1.43 Å; Pb has 10 F at 2.49–2.78 Å.
Volume 13.03 Å³/atom. Energy +6.7 meV/atom.

S25, with 34 atoms in the cell that was calculated:
P1; a 4.491, b 9.647, c 10.534, α 83.4, β 86.3, γ 78.9
Ag 0.505 0.498 0.645
Ag 0.560 0.494 0.156
B 0.827 0.612 0.868
B 0.041 0.385 0.419
B 0.886 0.806 0.165
B 0.205 0.190 0.123
B 0.247 0.839 0.544
B 0.599 0.155 0.744
Pb 0.277 0.901 0.898
Pb 0.748 0.091 0.391
F 0.918 0.239 0.182
F 0.377 0.100 0.218
F 0.724 0.890 0.065
F 0.173 0.748 0.111
F 0.143 0.457 0.310
F 0.736 0.374 0.408
F 0.934 0.544 0.983
F 0.509 0.625 0.871
F 0.932 0.862 0.543
F 0.380 0.711 0.503
F 0.609 0.283 0.786
F 0.302 0.131 0.746
F 0.335 0.953 0.460
F 0.339 0.849 0.667
F 0.760 0.042 0.826
F 0.728 0.149 0.620
F 0.882 0.753 0.852
F 0.956 0.542 0.765
F 0.208 0.243 0.432
F 0.066 0.449 0.528
F 0.737 0.701 0.219
F 0.933 0.893 0.257
F 0.343 0.301 0.078
F 0.164 0.110 0.025
Ag has 7 F at 2.39–2.87 Å (uncounted ones from 2.93); B has 4 F at 1.37–1.43 Å; Pb has 10 or 11 F at 2.49–2.96 Å.
Volume 13.07 Å³/atom. Energy +6.7 meV/atom.

S26, with 34 atoms in the cell that was calculated:
P1; a 6.818, b 7.351, c 9.398, α 67.0, β 80.9, γ 66.2
Ag 0.478 0.126 0.070
Ag 0.972 0.207 0.930
B 0.474 0.698 0.936
B 0.474 0.308 0.717
B 0.474 0.952 0.428
B 0.974 0.635 0.063
B 0.975 0.025 0.282
B 0.975 0.381 0.571
Pb 0.473 0.503 0.325
Pb 0.974 0.831 0.674
F 0.155 0.384 0.483
F 0.139 0.591 0.155
F 0.862 0.141 0.377
F 0.653 0.868 0.517
F 0.640 0.746 0.845
F 0.586 0.192 0.623
F 0.398 0.817 0.035
F 0.362 0.519 0.623
F 0.504 0.838 0.329
F 0.049 0.517 0.964
F 0.086 0.814 0.376
F 0.945 0.495 0.670
F 0.898 0.853 0.965
F 0.116 0.115 0.187
F 0.004 0.169 0.672
F 0.549 0.481 0.035
F 0.615 0.303 0.812
F 0.445 0.164 0.328
F 0.795 0.465 0.482
F 0.808 0.588 0.155
F 0.834 0.031 0.187
F 0.293 0.949 0.516
F 0.308 0.743 0.845
F 0.333 0.219 0.812
Ag has 8 F at 2.49–2.73 Å; B has 4 F at 1.37–1.42 Å; Pb has 12 F at 2.57–2.84 Å.
Volume 11.66 Å³/atom. Energy +6.8 meV/atom.

S27, with 34 atoms in the cell that was calculated:
P1; a 4.491, b 9.602, c 10.564, α 83.3, β 86.5, γ 79.1
Ag 0.996 0.977 0.025
Ag 0.083 0.979 0.530
B 0.350 0.096 0.244
B 0.561 0.872 0.792
B 0.339 0.643 0.117
B 0.409 0.293 0.537
B 0.733 0.674 0.498
B 0.985 0.323 0.920
Pb 0.828 0.388 0.271
Pb 0.291 0.577 0.764
F 0.667 0.948 0.686
F 0.654 0.623 0.119
F 0.457 0.379 0.630
F 0.460 0.025 0.356
F 0.031 0.109 0.248
F 0.250 0.639 0.993
F 0.473 0.029 0.139
F 0.577 0.933 0.902
F 0.202 0.769 0.162
F 0.259 0.188 0.590
F 0.873 0.786 0.452
F 0.965 0.194 0.882
F 0.693 0.236 0.482
F 0.730 0.730 0.804
F 0.859 0.335 0.043
F 0.243 0.379 0.439
F 0.447 0.724 0.556
F 0.828 0.437 0.836
F 0.284 0.345 0.915
F 0.903 0.584 0.593
F 0.404 0.238 0.230
F 0.258 0.860 0.776
F 0.689 0.595 0.400
F 0.255 0.525 0.196
Ag has 7 F at 2.39–2.82 Å; B has 4 F at 1.37–1.43 Å; Pb has 10 F at 2.48–2.78 Å.
Volume 13.06 Å³/atom. Energy +6.9 meV/atom.
By those neighbours, the Ag polyhedra share edges with one another and form isolated groups and chains; no two B share an anion; the Pb polyhedra share edges with one another and form chains. All the bonds between cations and anions together form a three-dimensional network.

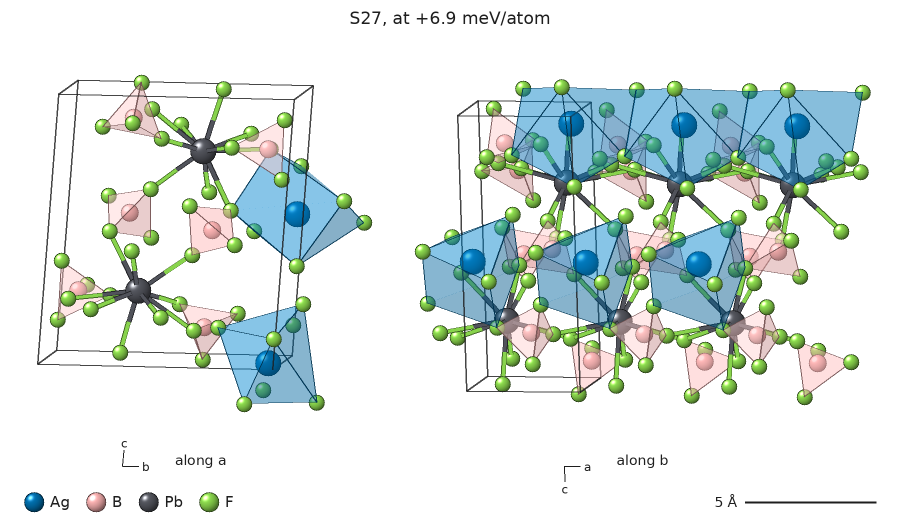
S27, at +6.9 meV/atom, seen along a (left) and along b (right), with its conventional cell outlined. Polyhedra are drawn round Ag and B.

S28, with 34 atoms in the cell that was calculated:
P1; a 6.455, b 7.443, c 9.552, α 98.3, β 107.5, γ 101.8
Ag 0.738 0.088 0.347
Ag 0.340 0.945 0.637
B 0.258 0.439 0.570
B 0.187 0.930 0.279
B 0.645 0.272 0.020
B 0.372 0.739 0.945
B 0.911 0.103 0.757
B 0.746 0.572 0.393
Pb 0.808 0.580 0.758
Pb 0.192 0.414 0.173
F 0.900 0.546 0.326
F 0.039 0.080 0.666
F 0.525 0.693 0.879
F 0.528 0.141 0.890
F 0.399 0.958 0.392
F 0.376 0.613 0.557
F 0.503 0.332 0.090
F 0.100 0.462 0.637
F 0.030 0.936 0.351
F 0.635 0.400 0.416
F 0.480 0.862 0.081
F 0.774 0.927 0.752
F 0.215 0.810 0.845
F 0.852 0.696 0.535
F 0.769 0.216 0.698
F 0.781 0.429 0.992
F 0.417 0.360 0.657
F 0.131 0.755 0.183
F 0.582 0.647 0.306
F 0.239 0.570 0.962
F 0.044 0.188 0.905
F 0.798 0.199 0.122
F 0.153 0.321 0.427
F 0.201 0.071 0.199
Ag has 6 or 7 F at 2.38–2.84 Å (uncounted ones from 2.91); B has 4 F at 1.36–1.43 Å; Pb has 10 F at 2.49–2.95 Å.
Volume 12.29 Å³/atom. Energy +7.0 meV/atom.

S29, with 34 atoms in the cell that was calculated:
P1; a 4.684, b 9.728, c 10.273, α 91.8, β 92.2, γ 92.1
Ag 0.287 0.888 0.811
Ag 0.723 0.099 0.199
B 0.766 0.306 0.490
B 0.260 0.685 0.526
B 0.181 0.343 0.132
B 0.811 0.127 0.839
B 0.705 0.642 0.884
B 0.223 0.854 0.175
Pb 0.257 0.390 0.759
Pb 0.762 0.598 0.258
F 0.725 0.265 0.827
F 0.787 0.532 0.802
F 0.555 0.362 0.566
F 0.462 0.626 0.445
F 0.886 0.362 0.134
F 0.299 0.715 0.185
F 0.170 0.586 0.613
F 0.992 0.269 0.574
F 0.110 0.132 0.822
F 0.317 0.438 0.222
F 0.405 0.637 0.880
F 0.363 0.932 0.274
F 0.376 0.799 0.593
F 0.236 0.210 0.167
F 0.752 0.081 0.961
F 0.293 0.901 0.055
F 0.805 0.767 0.839
F 0.659 0.194 0.418
F 0.026 0.720 0.446
F 0.279 0.369 0.009
F 0.676 0.044 0.743
F 0.925 0.856 0.190
F 0.810 0.622 0.010
F 0.869 0.408 0.408
Ag has 7 F at 2.43–2.76 Å; B has 4 F at 1.37–1.43 Å; Pb has 9 or 10 F at 2.44–2.86 Å.
Volume 13.74 Å³/atom. Energy +7.0 meV/atom.

S30, with 34 atoms in the cell that was calculated:
P-1; a 5.155, b 8.276, c 10.236, α 74.8, β 90.0, γ 89.9
Ag 2i 0.249 0.718 0.378
B 2i 0.249 0.736 0.038
B 2i 0.250 0.014 0.616
B 2i 0.251 0.496 0.701
Pb 2i 0.250 0.262 0.229
F 2i 0.526 0.454 0.379
F 2i 0.529 0.228 0.044
F 2i 0.527 0.991 0.304
F 2i 0.251 0.327 0.754
F 2i 0.027 0.772 0.956
F 2i 0.027 0.009 0.696
F 2i 0.250 0.563 0.103
F 2i 0.250 0.585 0.800
F 2i 0.751 0.173 0.868
F 2i 0.749 0.127 0.433
F 2i 0.028 0.546 0.621
F 2i 0.249 0.160 0.512
Ag has 8 F at 2.44–2.78 Å; B has 4 F at 1.36–1.41 Å; Pb has 10 F at 2.45–2.86 Å.
Volume 12.40 Å³/atom. Energy +7.0 meV/atom.

S31, with 34 atoms in the cell that was calculated:
P1; a 5.161, b 8.293, c 10.240, α 74.8, β 89.9, γ 90.0
Ag 0.000 0.533 0.622
Ag 0.496 0.970 0.378
B 0.993 0.517 0.963
B 0.999 0.237 0.384
B 0.993 0.755 0.301
B 0.493 0.985 0.038
B 0.500 0.265 0.617
B 0.497 0.747 0.700
Pb 0.003 0.989 0.771
Pb 0.501 0.513 0.230
F 0.288 0.797 0.610
F 0.272 0.028 0.956
F 0.277 0.261 0.697
F 0.992 0.924 0.249
F 0.772 0.475 0.045
F 0.776 0.242 0.305
F 0.983 0.690 0.899
F 0.221 0.242 0.304
F 0.972 0.668 0.201
F 0.482 0.813 0.103
F 0.722 0.261 0.697
F 0.494 0.578 0.752
F 0.499 0.075 0.132
F 0.500 0.123 0.569
F 0.474 0.834 0.800
F 0.000 0.428 0.868
F 0.000 0.379 0.432
F 0.782 0.706 0.389
F 0.732 0.798 0.631
F 0.716 0.016 0.956
F 0.000 0.092 0.489
F 0.226 0.704 0.371
F 0.215 0.486 0.045
F 0.500 0.410 0.512
Ag has 8 F at 2.44–2.88 Å (uncounted ones from 2.94); B has 4 F at 1.36–1.41 Å; Pb has 8 F at 2.44–2.79 Å.
Volume 12.44 Å³/atom. Energy +7.0 meV/atom.

S32, with 34 atoms in the cell that was calculated:
P1; a 5.018, b 8.982, c 10.366, α 92.0, β 90.4, γ 90.2
Ag 0.273 0.857 0.797
Ag 0.783 0.112 0.218
B 0.278 0.893 0.154
B 0.220 0.670 0.508
B 0.274 0.397 0.127
B 0.764 0.137 0.868
B 0.707 0.280 0.504
B 0.772 0.640 0.879
Pb 0.767 0.606 0.256
Pb 0.263 0.350 0.753
F 0.521 0.846 0.209
F 0.248 0.343 0.001
F 0.766 0.617 0.010
F 0.276 0.554 0.133
F 0.952 0.692 0.474
F 0.259 0.842 0.027
F 0.438 0.259 0.533
F 0.546 0.576 0.819
F 0.550 0.091 0.788
F 0.002 0.576 0.826
F 0.839 0.315 0.622
F 0.755 0.293 0.880
F 0.006 0.098 0.808
F 0.360 0.639 0.393
F 0.059 0.351 0.201
F 0.746 0.073 0.986
F 0.775 0.791 0.854
F 0.812 0.152 0.447
F 0.064 0.837 0.225
F 0.241 0.547 0.586
F 0.736 0.399 0.423
F 0.271 0.048 0.163
F 0.515 0.351 0.180
F 0.321 0.796 0.572
Ag has 6 or 8 F at 2.39–2.85 Å (uncounted ones from 2.89); B has 4 F at 1.37–1.41 Å; Pb has 10 F at 2.51–2.93 Å.
Volume 13.73 Å³/atom. Energy +7.1 meV/atom.
By those neighbours, the Ag polyhedra share corners with one another and form chains; no two B share an anion; the Pb polyhedra share corners with one another and form chains. All the bonds between cations and anions together form a three-dimensional network.

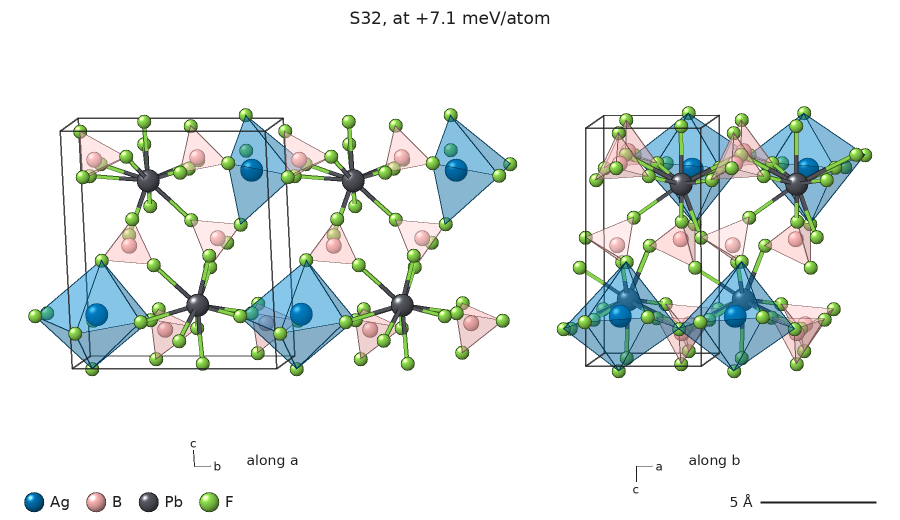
S32, at +7.1 meV/atom, seen along a (left) and along b (right), with its conventional cell outlined. Polyhedra are drawn round Ag and B.

The lowest state's formation energy from the elements is -2.770 eV per atom. It lies at +3.8 meV/atom against the lowest mixture of the competing phases that were tried. At 0 K in this potential, AgB3PbF12 is unstable against decomposition into AgBF4 and B2PbF8. In this potential, at 100, 200 and 300 K AgB3PbF12 is within 5 meV/atom of AgBF4 and B2PbF8, which is taken as too close to call; at 450 K it is within 5 meV/atom of AgBF4, BPb3F9 and BF3 gas, which is taken as too close to call; at 600 K it is unstable, and would split into AgBF4, PbF2 and BF3 gas; at 750 and 900 K it is unstable, and would split into AgF, PbF2 and BF3 gas.
